# Thermoelectric transport: Ce3Tl2Zn2O9, polymorph S1

The bands are VASP's, in r²SCAN, with a Hubbard U where the polymorph has one.

The nominal charges in Ce3Tl2Zn2O9 are Ce +4, Tl +1, Zn +2 and O -2.

## Thermoelectric transport in Ce3Tl2Zn2O9 (S1)

The values are those of state S1, which stands for the polymorph. The bands, and any rates of scattering, are those of the calculation of the carriers.

### From the bands alone

The Seebeck coefficient S is the mean entropy that a carrier takes with it, over its charge. It depends on how the time between collisions changes with energy, and not on its size, so with few carriers, all of one kind, the bands nearly settle it. Rigid bands are filled to each doping. Two simple models show how much it hangs on the scattering: one time for all carriers, and a rate in proportion to the density of states, as sound waves give. σ/τ is the conductivity for each second of that one time. A mean S is tr(σS)/tr σ, in which each direction counts by its conductivity, so off-diagonal terms can put it outside the three entries shown. The second model's rate can turn the sign of S, which is that model's doing and no prediction. Where heat excites about as many carriers as the doping gives, electrons and holes cancel in S, which then hangs on the gap and on the ratio of their times.

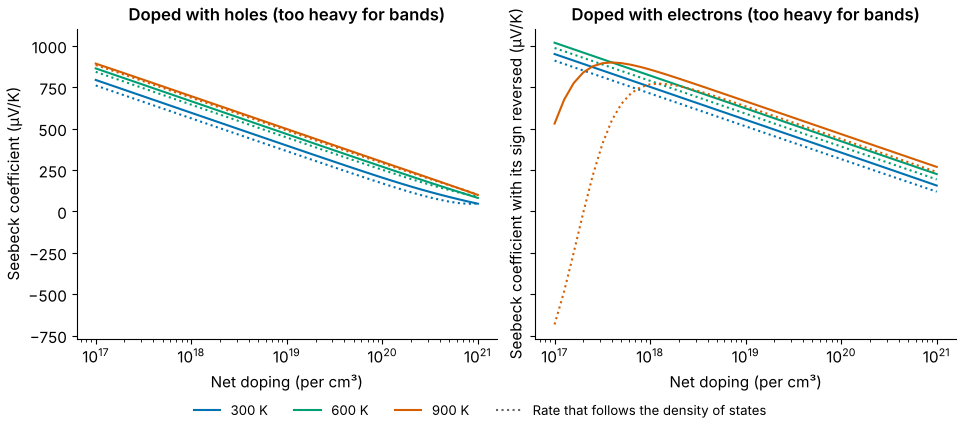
The Seebeck coefficient of Ce3Tl2Zn2O9 (S1) from its bands alone, for grains side by side. Solid lines give every carrier the same time between collisions, and dotted ones a rate of scattering in proportion to the density of states. Where the carriers are too heavy for bands, the values are only formal.

With holes, which are too heavy for band transport, so that these are formal values, BoltzTraP2's sums give the following, with S in μV/K:

| T (K) | Net doping per cm³ | Fermi level into the band (eV) | S xx | S yy | S zz | Mean S | Mean S in the second model | σ/τ (S/(m s)) |
| --- | --- | --- | --- | --- | --- | --- | --- | --- |
| 300 | 10¹⁷ | −0.188 | +801 | +796 | +776 | +794 | +760 | 9.10×10¹⁴ |
| 300 | 3×10¹⁷ | −0.160 | +706 | +702 | +681 | +699 | +666 | 2.73×10¹⁵ |
| 300 | 10¹⁸ | −0.128 | +603 | +598 | +578 | +595 | +562 | 9.10×10¹⁵ |
| 300 | 3×10¹⁸ | −0.100 | +508 | +503 | +483 | +501 | +467 | 2.73×10¹⁶ |
| 300 | 10¹⁹ | −0.068 | +405 | +400 | +379 | +397 | +364 | 9.05×10¹⁶ |
| 300 | 3×10¹⁹ | −0.038 | +310 | +306 | +285 | +304 | +270 | 2.68×10¹⁷ |
| 300 | 10²⁰ | −0.002 | +209 | +205 | +183 | +204 | +169 | 8.55×10¹⁷ |
| 300 | 3×10²⁰ | +0.042 | +121 | +121 | +97 | +121 | +87 | 2.28×10¹⁸ |
| 300 | 10²¹ | +0.115 | +46 | +44 | +26 | +46 | +47 | 5.34×10¹⁸ |
| 600 | 10¹⁷ | −0.425 | +869 | +860 | +837 | +864 | +843 | 6.57×10¹⁴ |
| 600 | 3×10¹⁷ | −0.368 | +774 | +766 | +742 | +769 | +748 | 1.97×10¹⁵ |
| 600 | 10¹⁸ | −0.306 | +670 | +662 | +638 | +665 | +644 | 6.57×10¹⁵ |
| 600 | 3×10¹⁸ | −0.249 | +575 | +567 | +543 | +571 | +550 | 1.97×10¹⁶ |
| 600 | 10¹⁹ | −0.186 | +472 | +464 | +440 | +467 | +446 | 6.55×10¹⁶ |
| 600 | 3×10¹⁹ | −0.128 | +377 | +369 | +345 | +373 | +352 | 1.95×10¹⁷ |
| 600 | 10²⁰ | −0.062 | +275 | +266 | +242 | +270 | +251 | 6.31×10¹⁷ |
| 600 | 3×10²⁰ | +0.005 | +183 | +173 | +148 | +178 | +165 | 1.75×10¹⁸ |
| 600 | 10²¹ | +0.105 | +91 | +71 | +45 | +81 | +89 | 4.56×10¹⁸ |
| 900 | 10¹⁷ | −0.678 | +898 | +887 | +867 | +893 | +884 | 5.25×10¹⁴ |
| 900 | 3×10¹⁷ | −0.593 | +806 | +793 | +775 | +799 | +790 | 1.56×10¹⁵ |
| 900 | 10¹⁸ | −0.500 | +702 | +690 | +671 | +696 | +687 | 5.19×10¹⁵ |
| 900 | 3×10¹⁸ | −0.414 | +607 | +595 | +577 | +601 | +592 | 1.56×10¹⁶ |
| 900 | 10¹⁹ | −0.321 | +504 | +491 | +473 | +497 | +488 | 5.18×10¹⁶ |
| 900 | 3×10¹⁹ | −0.234 | +409 | +396 | +378 | +403 | +394 | 1.54×10¹⁷ |
| 900 | 10²⁰ | −0.138 | +305 | +292 | +275 | +299 | +291 | 5.04×10¹⁷ |
| 900 | 3×10²⁰ | −0.043 | +211 | +197 | +180 | +204 | +200 | 1.43×10¹⁸ |
| 900 | 10²¹ | +0.088 | +107 | +89 | +79 | +99 | +102 | 3.91×10¹⁸ |

With four different tenths of the k-points left out of the fit, the mean S at 300 K and 10¹⁹ holes per cm³ is +396.2, +397.1, +394.3 and +397.9.

With electrons, which are too heavy for band transport, so that these are formal values, BoltzTraP2's sums give the following, with S in μV/K:

| T (K) | Net doping per cm³ | Fermi level into the band (eV) | S xx | S yy | S zz | Mean S | Mean S in the second model | σ/τ (S/(m s)) |
| --- | --- | --- | --- | --- | --- | --- | --- | --- |
| 300 | 10¹⁷ | −0.246 | −946 | −956 | −1006 | −950 | −911 | 7.96×10¹³ |
| 300 | 3×10¹⁷ | −0.218 | −852 | −861 | −911 | −856 | −816 | 2.39×10¹⁴ |
| 300 | 10¹⁸ | −0.186 | −748 | −757 | −807 | −752 | −712 | 7.96×10¹⁴ |
| 300 | 3×10¹⁸ | −0.158 | −653 | −663 | −713 | −657 | −618 | 2.39×10¹⁵ |
| 300 | 10¹⁹ | −0.127 | −550 | −559 | −609 | −554 | −514 | 7.94×10¹⁵ |
| 300 | 3×10¹⁹ | −0.098 | −455 | −464 | −514 | −459 | −419 | 2.37×10¹⁶ |
| 300 | 10²⁰ | −0.067 | −351 | −361 | −410 | −355 | −316 | 7.79×10¹⁶ |
| 300 | 3×10²⁰ | −0.037 | −256 | −266 | −315 | −260 | −222 | 2.24×10¹⁷ |
| 300 | 10²¹ | −0.002 | −151 | −163 | −210 | −156 | −119 | 6.46×10¹⁷ |
| 600 | 10¹⁷ | −0.550 | −1014 | −1024 | −1068 | −1019 | −987 | 3.24×10¹³ |
| 600 | 3×10¹⁷ | −0.493 | −920 | −930 | −973 | −924 | −892 | 9.73×10¹³ |
| 600 | 10¹⁸ | −0.431 | −816 | −826 | −870 | −820 | −789 | 3.24×10¹⁴ |
| 600 | 3×10¹⁸ | −0.374 | −721 | −731 | −775 | −726 | −694 | 9.73×10¹⁴ |
| 600 | 10¹⁹ | −0.312 | −617 | −627 | −671 | −622 | −590 | 3.24×10¹⁵ |
| 600 | 3×10¹⁹ | −0.255 | −523 | −533 | −577 | −527 | −495 | 9.70×10¹⁵ |
| 600 | 10²⁰ | −0.193 | −419 | −429 | −473 | −424 | −392 | 3.21×10¹⁶ |
| 600 | 3×10²⁰ | −0.135 | −324 | −334 | −378 | −329 | −297 | 9.41×10¹⁶ |
| 600 | 10²¹ | −0.070 | −221 | −231 | −275 | −225 | −193 | 2.90×10¹⁷ |
| 900 | 10¹⁷ | −0.873 | −654 | −399 | −804 | −530 | +683 | 2.38×10¹³ |
| 900 | 3×10¹⁷ | −0.788 | −910 | −870 | −991 | −892 | −368 | 5.64×10¹³ |
| 900 | 10¹⁸ | −0.695 | −855 | −858 | −926 | −857 | −768 | 1.82×10¹⁴ |
| 900 | 3×10¹⁸ | −0.610 | −765 | −772 | −834 | −768 | −732 | 5.46×10¹⁴ |
| 900 | 10¹⁹ | −0.517 | −662 | −669 | −731 | −665 | −635 | 1.82×10¹⁵ |
| 900 | 3×10¹⁹ | −0.431 | −567 | −575 | −636 | −570 | −541 | 5.45×10¹⁵ |
| 900 | 10²⁰ | −0.338 | −463 | −471 | −533 | −467 | −437 | 1.81×10¹⁶ |
| 900 | 3×10²⁰ | −0.252 | −369 | −376 | −439 | −372 | −342 | 5.34×10¹⁶ |
| 900 | 10²¹ | −0.156 | −265 | −273 | −336 | −269 | −238 | 1.70×10¹⁷ |

With four different tenths of the k-points left out of the fit, the mean S at 300 K and 10¹⁹ electrons per cm³ is −553.2, −553.5, −553.1 and −552.9.

### Limits

The error bar on a Seebeck coefficient from the bands alone is its largest change when a tenth of the k-points is left out of the fit. That covers the sampling alone, and not the functional or the model. Spin–orbit coupling is left out of S1, though heavy elements make up much of a band edge in the run that relaxed the cell, so that side's mass is uncertain. No power factor is given for holes. The holes' conductivity mass is over 3 electron masses, so they would go only about an atomic spacing between collisions, and band transport doesn't describe them. No power factor is given for electrons. The electrons' conductivity mass is over 3 electron masses, so they would go only about an atomic spacing between collisions, and band transport doesn't describe them. The holes are so heavy that they may hop, and the Seebeck coefficient of a band then doesn't apply. The electrons are so heavy that they may hop, and the Seebeck coefficient of a band then doesn't apply. The bands are taken as rigid, and as they are at 0 K. Whether the crystal can be doped so far, or survives these temperatures, isn't decided here.
